# The search for the structures of Eu3Nb4CrO16

The nominal charges in Eu3Nb4CrO16 are Eu +3, Nb +5, Cr +3 and O -2. A search relaxed 33609 starts, in cells of up to 48 atoms, and found 2564 distinct states, numbered from the lowest. These energies come from a learned interatomic potential, not from DFT, and are for static structures at zero pressure. They are in meV per atom above the lowest state. A structure is given by its space group, its conventional cell in Å and degrees, and one atom of each site, with its Wyckoff position and fractional coordinates. Wave vectors and meshes refer to the primitive cell that was calculated, which isn't always the one printed. An atom's neighbours are those within 1.2 times the distance of its nearest, with each distance scaled by the two atoms' covalent radii, and any within the sum of those radii.

## The course of the search

Of the states, 2 lie within 5 meV/atom of the lowest, 3 within 10, 29 within 25, 343 within 50 and 1483 within 100. After the first search, 3 more lineages each began from starts of their own, and then all were merged. Before the merger the first search ended at 0.0 meV/atom, and the others at 0.0, 0.0 and +18.4. No start reached the lowest state directly: it came from changing or reordering another. Within 50 meV/atom of it, starts reached 343 states, 131 of them only once and 46 twice. By the Chao1 estimate about 181 more in that range were missed.

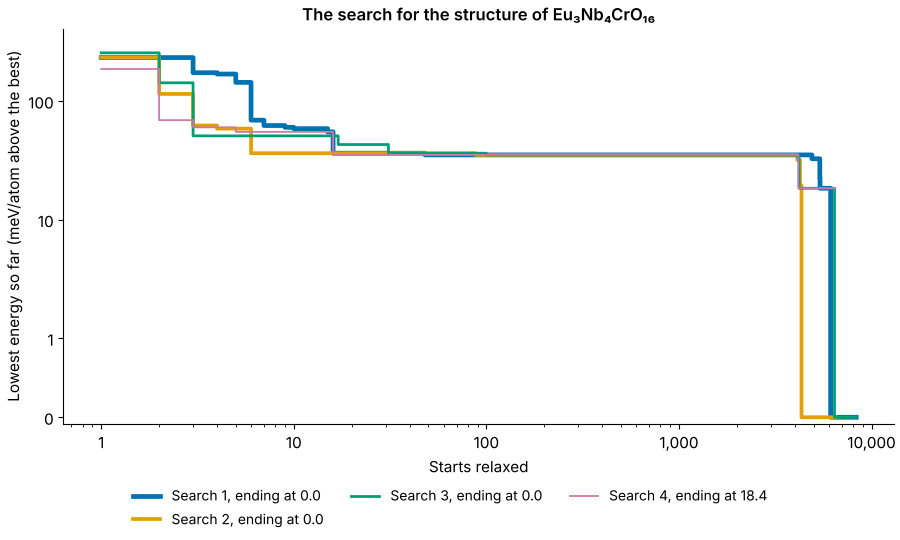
The lowest energy against the number of starts in 4 independent searches, which ended at 0.0, 0.0, 0.0 and 18.4 meV/atom above the lowest state. They were then merged, and 3,960 more starts, not shown, found nothing lower. The energy axis is linear up to 1 meV/atom and logarithmic above.

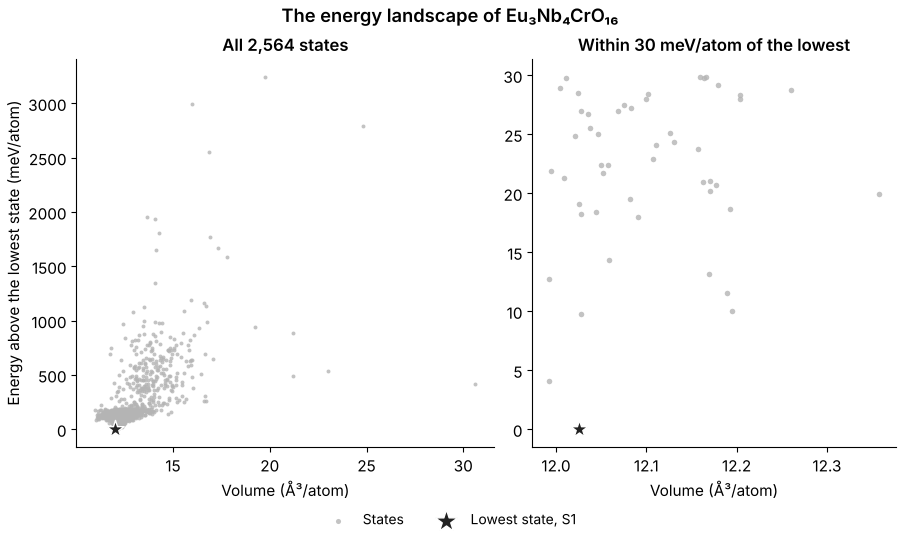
The energy and volume of the 2,564 states that the search relaxed fully, of which 49 lie within 30 meV/atom of the lowest. The lowest, S1, has space group P2/c and 12.03 Å³/atom. Only the lower starts were followed to the end, so high states are under-counted.

## The low-lying structures

S1, with 48 atoms in the cell that was calculated:
P2/c; a 19.933, b 5.539, c 5.246, α 90.0, β 94.7, γ 90.0
Eu 2f 0.500 0.741 0.250
Eu 4g 0.241 0.260 0.773
Nb 4g 0.370 0.803 0.761
Nb 4g 0.888 0.816 0.695
Cr 2e 0.000 0.645 0.250
O 4g 0.689 0.940 0.494
O 4g 0.570 0.060 0.483
O 4g 0.566 0.413 0.097
O 4g 0.693 0.586 0.881
O 4g 0.172 0.938 0.546
O 4g 0.064 0.127 0.614
O 4g 0.052 0.380 0.093
O 4g 0.176 0.591 0.914
Eu has 8 O at 2.32–2.51 Å; Nb has 6 O at 1.84–2.23 Å; Cr has 6 O at 1.96–2.01 Å.
Volume 12.03 Å³/atom. Energy 0.0 meV/atom.
By those neighbours, the Eu polyhedra share edges with one another and form sheets; the Nb polyhedra share edges with one another and form chains; the Cr polyhedra share edges with one another and form chains. All the bonds between cations and anions together form a three-dimensional network.

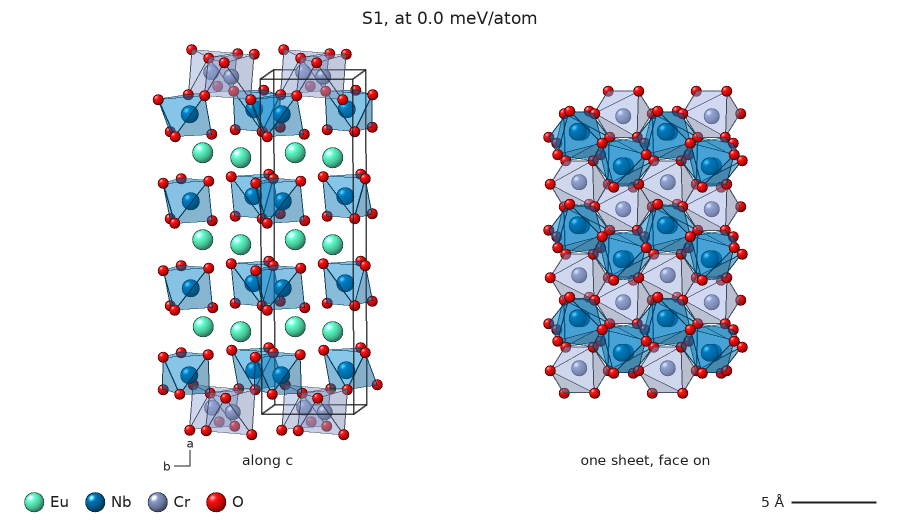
S1, at 0.0 meV/atom, seen along c (left) and as one sheet, face on (right), with its conventional cell outlined. Polyhedra are drawn round Nb and Cr, and the bonds of Eu are left out.

S2, with 48 atoms in the cell that was calculated:
P1; a 5.266, b 5.494, c 19.938, α 88.2, β 86.8, γ 90.0
Eu 0.717 0.786 0.500
Eu 0.263 0.271 0.759
Eu 0.210 0.295 0.500
Eu 0.763 0.753 0.759
Eu 0.264 0.214 0.242
Eu 0.771 0.704 0.242
Nb 0.239 0.828 0.630
Nb 0.738 0.225 0.630
Nb 0.290 0.752 0.371
Nb 0.692 0.248 0.371
Nb 0.222 0.788 0.112
Nb 0.720 0.158 0.113
Nb 0.309 0.814 0.888
Nb 0.809 0.182 0.888
Cr 0.766 0.631 0.000
Cr 0.265 0.340 0.000
O 0.562 0.003 0.311
O 0.902 0.121 0.434
O 0.488 0.960 0.690
O 0.490 0.093 0.570
O 0.536 0.495 0.431
O 0.445 0.505 0.311
O 0.873 0.450 0.567
O 0.102 0.603 0.693
O 0.053 0.622 0.434
O 0.419 0.996 0.431
O 0.990 0.974 0.570
O 0.987 0.080 0.690
O 0.374 0.618 0.566
O 0.601 0.435 0.693
O 0.080 0.879 0.308
O 0.929 0.377 0.308
O 0.044 0.942 0.828
O 0.122 0.119 0.937
O 0.487 0.904 0.173
O 0.408 0.105 0.064
O 0.603 0.370 0.949
O 0.412 0.594 0.825
O 0.928 0.359 0.052
O 0.120 0.555 0.176
O 0.622 0.865 0.937
O 0.544 0.067 0.828
O 0.909 0.851 0.064
O 0.986 0.028 0.173
O 0.428 0.599 0.052
O 0.619 0.376 0.176
O 0.103 0.611 0.949
O 0.912 0.415 0.825
Eu has 8 O at 2.32–2.49 Å; Nb has 6 O at 1.83–2.28 Å; Cr has 6 O at 1.96–2.01 Å.
Volume 11.99 Å³/atom. Energy +4.1 meV/atom.
By those neighbours, the Eu polyhedra share edges with one another and form sheets; the Nb polyhedra share edges with one another and form chains; the Cr polyhedra share edges with one another and form chains. All the bonds between cations and anions together form a three-dimensional network.

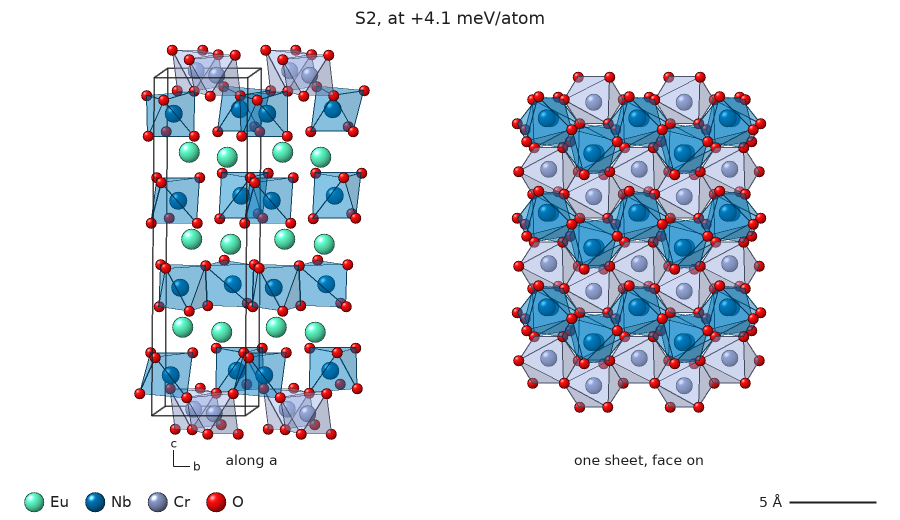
S2, at +4.1 meV/atom, seen along a (left) and as one sheet, face on (right), with its conventional cell outlined. Polyhedra are drawn round Nb and Cr, and the bonds of Eu are left out.

S3, with 48 atoms in the cell that was calculated:
Cc; a 40.000, b 5.522, c 5.235, α 90.0, β 93.0, γ 90.0
Eu 4a 0.567 0.259 0.183
Eu 4a 0.937 0.750 0.031
Eu 4a 0.696 0.259 0.337
Nb 4a 0.872 0.187 0.936
Nb 4a 0.502 0.199 0.607
Nb 4a 0.631 0.197 0.760
Nb 4a 0.760 0.184 0.934
Cr 4a 0.816 0.354 0.436
O 4a 0.841 0.380 0.119
O 4a 0.534 0.415 0.496
O 4a 0.901 0.059 0.228
O 4a 0.973 0.558 0.330
O 4a 0.903 0.588 0.359
O 4a 0.971 0.084 0.219
O 4a 0.847 0.873 0.105
O 4a 0.532 0.939 0.380
O 4a 0.600 0.414 0.870
O 4a 0.790 0.380 0.754
O 4a 0.661 0.060 0.034
O 4a 0.730 0.062 0.645
O 4a 0.663 0.585 0.149
O 4a 0.728 0.590 0.512
O 4a 0.601 0.940 0.985
O 4a 0.784 0.873 0.768
Eu has 8 O at 2.32–2.50 Å; Nb has 6 O at 1.84–2.24 Å; Cr has 6 O at 1.96–2.01 Å.
Volume 12.03 Å³/atom. Energy +9.8 meV/atom.
By those neighbours, the Eu polyhedra share edges with one another and form sheets; the Nb polyhedra share edges with one another and form chains; the Cr polyhedra share edges with one another and form chains. All the bonds between cations and anions together form a three-dimensional network.

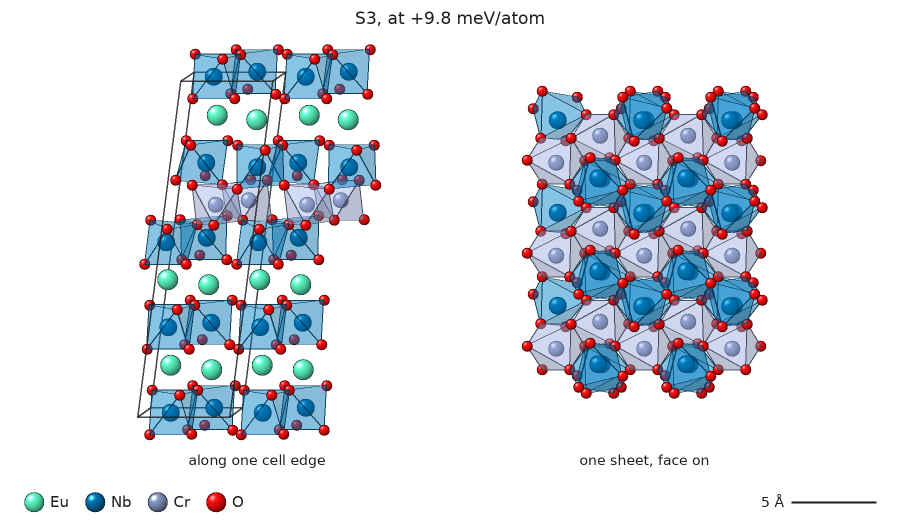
S3, at +9.8 meV/atom, seen along one cell edge (left) and as one sheet, face on (right), with its smallest cell outlined. Polyhedra are drawn round Nb and Cr where four to nine neighbours enclose it, and the bonds of Eu are left out.

S4, with 48 atoms in the cell that was calculated:
Cc; a 40.130, b 5.514, c 5.292, α 90.0, β 90.9, γ 90.0
Eu 4a 0.228 0.759 0.214
Eu 4a 0.100 0.253 0.593
Eu 4a 0.356 0.240 0.833
Nb 4a 0.164 0.699 0.656
Nb 4a 0.292 0.697 0.773
Nb 4a 0.420 0.681 0.915
Nb 4a 0.036 0.821 0.664
Cr 4a 0.475 0.857 0.403
O 4a 0.321 0.561 0.039
O 4a 0.262 0.440 0.008
O 4a 0.134 0.561 0.390
O 4a 0.193 0.439 0.420
O 4a 0.261 0.086 0.391
O 4a 0.323 0.914 0.654
O 4a 0.195 0.085 0.035
O 4a 0.133 0.915 0.773
O 4a 0.068 0.592 0.755
O 4a 0.010 0.885 0.971
O 4a 0.390 0.562 0.632
O 4a 0.443 0.368 0.741
O 4a 0.001 0.607 0.586
O 4a 0.065 0.937 0.382
O 4a 0.450 0.129 0.231
O 4a 0.388 0.910 0.999
Eu has 8 O at 2.32–2.51 Å; Nb has 6 O at 1.84–2.25 Å; Cr has 6 O at 1.96–2.01 Å.
Volume 12.20 Å³/atom. Energy +10.0 meV/atom.
By those neighbours, the Eu polyhedra share edges with one another and form sheets; the Nb polyhedra share edges with one another and form chains; the Cr polyhedra share edges with one another and form chains. All the bonds between cations and anions together form a three-dimensional network.

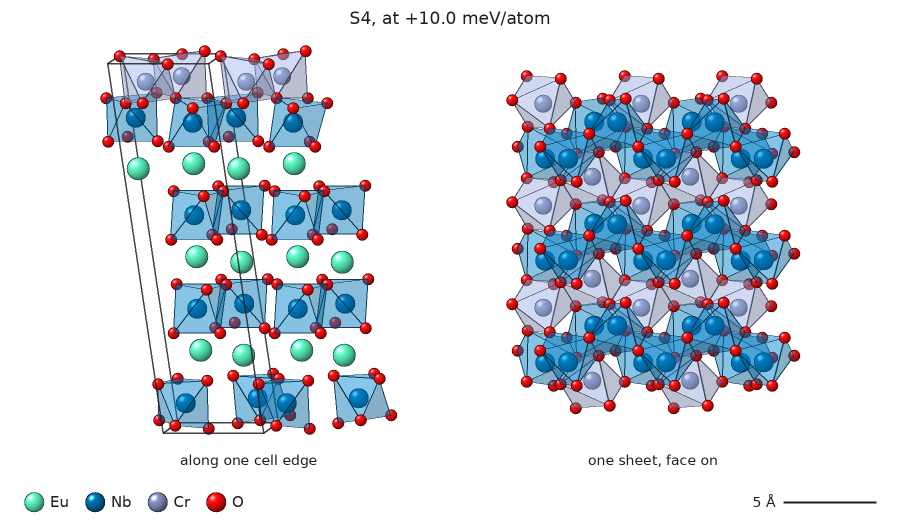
S4, at +10.0 meV/atom, seen along one cell edge (left) and as one sheet, face on (right), with its smallest cell outlined. Polyhedra are drawn round Nb and Cr where four to nine neighbours enclose it, and the bonds of Eu are left out.

S5, with 48 atoms in the cell that was calculated:
Cc; a 40.287, b 5.504, c 5.290, α 90.0, β 94.0, γ 90.0
Eu 4a 0.716 0.750 0.709
Eu 4a 0.844 0.253 0.384
Eu 4a 0.588 0.249 0.245
Nb 4a 0.780 0.701 0.296
Nb 4a 0.652 0.799 0.227
Nb 4a 0.525 0.683 0.134
Nb 4a 0.908 0.821 0.340
Cr 4a 0.969 0.357 0.625
O 4a 0.621 0.583 0.087
O 4a 0.684 0.416 0.867
O 4a 0.810 0.561 0.573
O 4a 0.751 0.439 0.519
O 4a 0.682 0.061 0.482
O 4a 0.623 0.939 0.472
O 4a 0.749 0.084 0.902
O 4a 0.812 0.916 0.190
O 4a 0.877 0.591 0.235
O 4a 0.934 0.885 0.042
O 4a 0.554 0.562 0.430
O 4a 0.501 0.369 0.300
O 4a 0.943 0.607 0.432
O 4a 0.879 0.937 0.609
O 4a 0.994 0.629 0.808
O 4a 0.556 0.911 0.065
Eu has 8 O at 2.31–2.48 Å; Nb has 6 O at 1.83–2.26 Å; Cr has 6 O at 1.96–2.01 Å.
Volume 12.19 Å³/atom. Energy +11.6 meV/atom.
By those neighbours, the Eu polyhedra share edges with one another and form sheets; the Nb polyhedra share edges with one another and form chains; the Cr polyhedra share edges with one another and form chains. All the bonds between cations and anions together form a three-dimensional network.

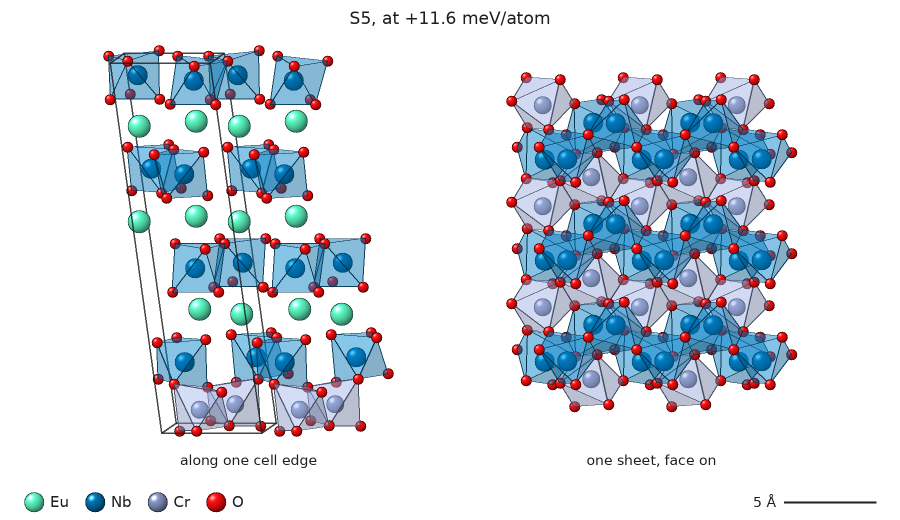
S5, at +11.6 meV/atom, seen along one cell edge (left) and as one sheet, face on (right), with its smallest cell outlined. Polyhedra are drawn round Nb and Cr where four to nine neighbours enclose it, and the bonds of Eu are left out.

S6, with 48 atoms in the cell that was calculated:
P1; a 5.258, b 5.479, c 20.153, α 83.9, β 85.7, γ 90.0
Eu 0.060 0.291 0.214
Eu 0.879 0.195 0.474
Eu 0.552 0.782 0.214
Eu 0.379 0.678 0.474
Eu 0.627 0.000 0.955
Eu 0.134 0.492 0.955
Nb 0.268 0.070 0.603
Nb 0.468 0.186 0.345
Nb 0.968 0.788 0.345
Nb 0.768 0.701 0.603
Nb 0.045 0.889 0.084
Nb 0.242 0.983 0.826
Nb 0.744 0.612 0.827
Nb 0.642 0.390 0.084
Cr 0.755 0.196 0.715
Cr 0.255 0.488 0.715
O 0.443 0.242 0.663
O 0.357 0.430 0.283
O 0.697 0.500 0.539
O 0.190 0.024 0.405
O 0.859 0.595 0.282
O 0.943 0.482 0.663
O 0.690 0.903 0.404
O 0.063 0.847 0.543
O 0.563 0.971 0.543
O 0.072 0.546 0.408
O 0.430 0.740 0.651
O 0.250 0.951 0.286
O 0.573 0.378 0.408
O 0.197 0.322 0.539
O 0.750 0.071 0.285
O 0.930 0.993 0.651
O 0.248 0.992 0.147
O 0.066 0.202 0.766
O 0.285 0.795 0.021
O 0.947 0.836 0.886
O 0.567 0.442 0.766
O 0.919 0.166 0.025
O 0.448 0.712 0.886
O 0.800 0.666 0.024
O 0.436 0.294 0.021
O 0.813 0.361 0.890
O 0.397 0.496 0.145
O 0.080 0.690 0.778
O 0.312 0.184 0.890
O 0.765 0.112 0.144
O 0.580 0.943 0.778
O 0.883 0.609 0.143
Eu has 8 O at 2.32–2.52 Å; Nb has 6 O at 1.83–2.28 Å; Cr has 6 O at 1.96–2.01 Å.
Volume 11.99 Å³/atom. Energy +12.7 meV/atom.
By those neighbours, the Eu polyhedra share edges with one another and form sheets; the Nb polyhedra share edges with one another and form chains; the Cr polyhedra share edges with one another and form chains. All the bonds between cations and anions together form a three-dimensional network.

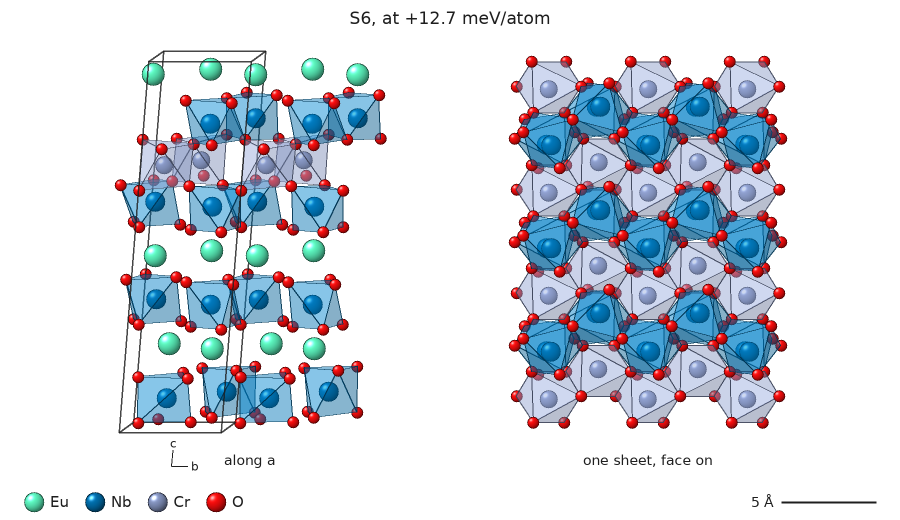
S6, at +12.7 meV/atom, seen along a (left) and as one sheet, face on (right), with its conventional cell outlined. Polyhedra are drawn round Nb and Cr, and the bonds of Eu are left out.

S7, with 48 atoms in the cell that was calculated:
P1; a 5.318, b 5.468, c 20.220, α 84.0, β 87.6, γ 90.0
Eu 0.745 0.513 0.501
Eu 0.397 0.112 0.245
Eu 0.252 0.005 0.501
Eu 0.896 0.606 0.245
Eu 0.211 0.795 0.757
Eu 0.703 0.306 0.757
Nb 0.321 0.510 0.373
Nb 0.822 0.108 0.373
Nb 0.179 0.403 0.628
Nb 0.777 0.907 0.629
Nb 0.108 0.183 0.884
Nb 0.609 0.818 0.884
Nb 0.337 0.730 0.117
Nb 0.837 0.088 0.117
Cr 0.610 0.313 0.995
Cr 0.110 0.600 0.995
O 0.028 0.127 0.688
O 0.928 0.182 0.569
O 0.591 0.393 0.314
O 0.553 0.226 0.432
O 0.566 0.808 0.566
O 0.391 0.502 0.691
O 0.935 0.868 0.435
O 0.210 0.751 0.310
O 0.411 0.307 0.566
O 0.545 0.004 0.691
O 0.052 0.347 0.432
O 0.092 0.272 0.314
O 0.434 0.703 0.435
O 0.710 0.917 0.310
O 0.046 0.681 0.569
O 0.910 0.629 0.688
O 0.240 0.475 0.180
O 0.036 0.816 0.066
O 0.397 0.086 0.824
O 0.280 0.849 0.931
O 0.420 0.542 0.047
O 0.613 0.823 0.175
O 0.788 0.606 0.945
O 0.033 0.437 0.821
O 0.536 0.043 0.066
O 0.741 0.294 0.180
O 0.779 0.114 0.931
O 0.898 0.961 0.824
O 0.287 0.346 0.945
O 0.534 0.613 0.821
O 0.920 0.331 0.047
O 0.113 0.950 0.175
Eu has 8 O at 2.32–2.48 Å; Nb has 6 O at 1.83–2.28 Å; Cr has 6 O at 1.96–2.02 Å.
Volume 12.17 Å³/atom. Energy +13.2 meV/atom.
By those neighbours, the Eu polyhedra share edges with one another and form sheets; the Nb polyhedra share edges with one another and form chains; the Cr polyhedra share edges with one another and form chains. All the bonds between cations and anions together form a three-dimensional network.

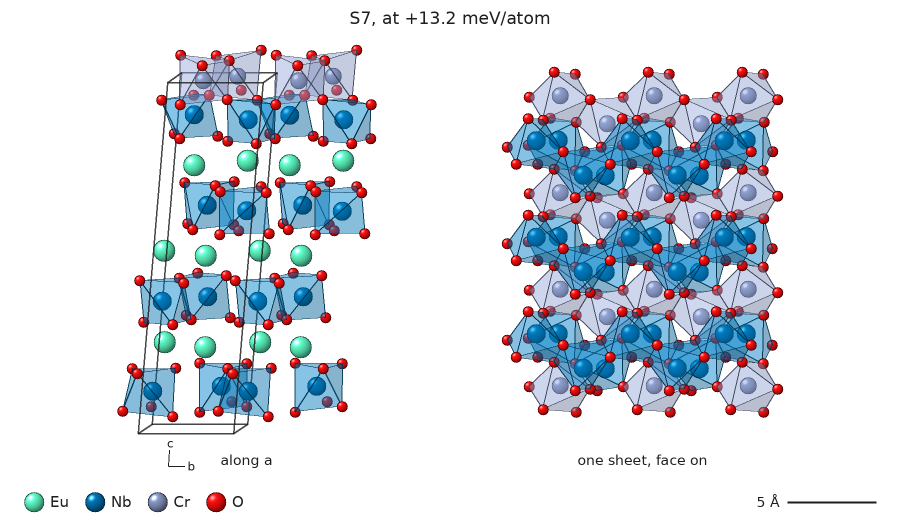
S7, at +13.2 meV/atom, seen along a (left) and as one sheet, face on (right), with its conventional cell outlined. Polyhedra are drawn round Nb and Cr, and the bonds of Eu are left out.

S8, with 48 atoms in the cell that was calculated:
C2/c; a 19.926, b 11.135, c 5.234, α 90.0, β 94.6, γ 90.0
Eu 8f 0.743 0.629 0.256
Eu 4e 0.000 0.634 0.250
Nb 8f 0.886 0.906 0.207
Nb 8f 0.873 0.596 0.750
Cr 4e 0.000 0.828 0.750
O 8f 0.675 0.469 0.034
O 8f 0.568 0.030 0.994
O 8f 0.560 0.202 0.616
O 8f 0.680 0.294 0.401
O 8f 0.565 0.439 0.604
O 8f 0.686 0.031 0.503
O 8f 0.946 0.810 0.413
O 8f 0.813 0.704 0.595
Eu has 8 O at 2.29–2.58 Å; Nb has 6 O at 1.83–2.21 Å; Cr has 6 O at 1.99–2.01 Å.
Volume 12.06 Å³/atom. Energy +14.4 meV/atom.
By those neighbours, the Eu polyhedra share edges with one another and form chains and sheets; the Nb polyhedra share edges with one another and form chains; no two Cr share an anion. All the bonds between cations and anions together form a three-dimensional network.

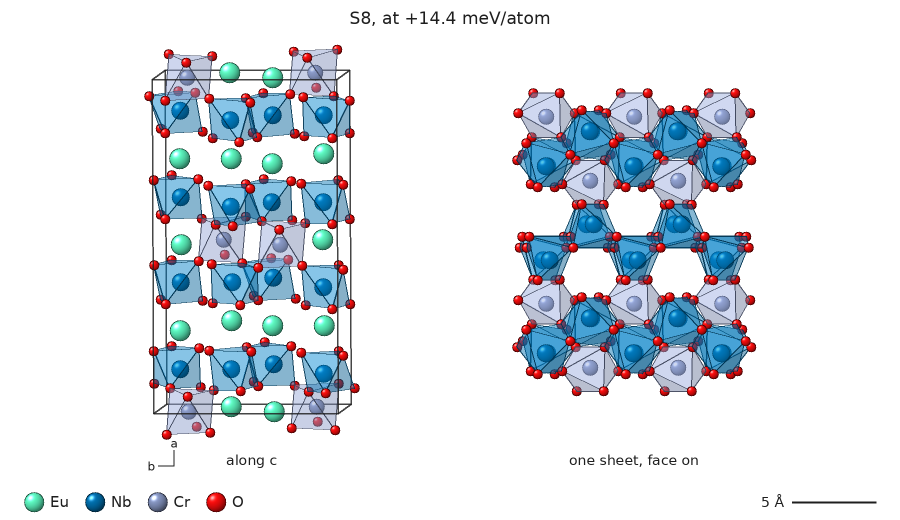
S8, at +14.4 meV/atom, seen along c (left) and as one sheet, face on (right), with its conventional cell outlined. Polyhedra are drawn round Nb and Cr, and the bonds of Eu are left out.

S9, with 48 atoms in the cell that was calculated:
Pc; a 20.022, b 5.543, c 5.231, α 90.0, β 91.5, γ 90.0
Eu 2a 0.244 0.754 0.860
Eu 2a 0.501 0.759 0.781
Eu 2a 0.758 0.760 0.704
Nb 2a 0.372 0.302 0.819
Nb 2a 0.116 0.209 0.796
Nb 2a 0.887 0.316 0.646
Nb 2a 0.630 0.303 0.742
Cr 2a 0.998 0.850 0.673
O 2a 0.431 0.439 0.561
O 2a 0.313 0.439 0.077
O 2a 0.309 0.914 0.192
O 2a 0.435 0.914 0.449
O 2a 0.180 0.418 0.690
O 2a 0.059 0.370 0.006
O 2a 0.055 0.903 0.996
O 2a 0.173 0.945 0.561
O 2a 0.935 0.375 0.327
O 2a 0.827 0.438 0.917
O 2a 0.823 0.909 0.048
O 2a 0.947 0.882 0.340
O 2a 0.689 0.439 0.485
O 2a 0.570 0.440 0.000
O 2a 0.567 0.913 0.114
O 2a 0.693 0.914 0.372
Eu has 8 O at 2.32–2.52 Å; Nb has 5 or 6 O at 1.82–2.25 Å (uncounted ones from 2.35); Cr has 6 O at 1.95–2.04 Å.
Volume 12.09 Å³/atom. Energy +18.0 meV/atom.
By those neighbours, the Eu polyhedra share edges with one another and form sheets; the Nb polyhedra share corners and edges with one another and form chains; the Cr polyhedra share edges with one another and form chains. All the bonds between cations and anions together form a three-dimensional network.

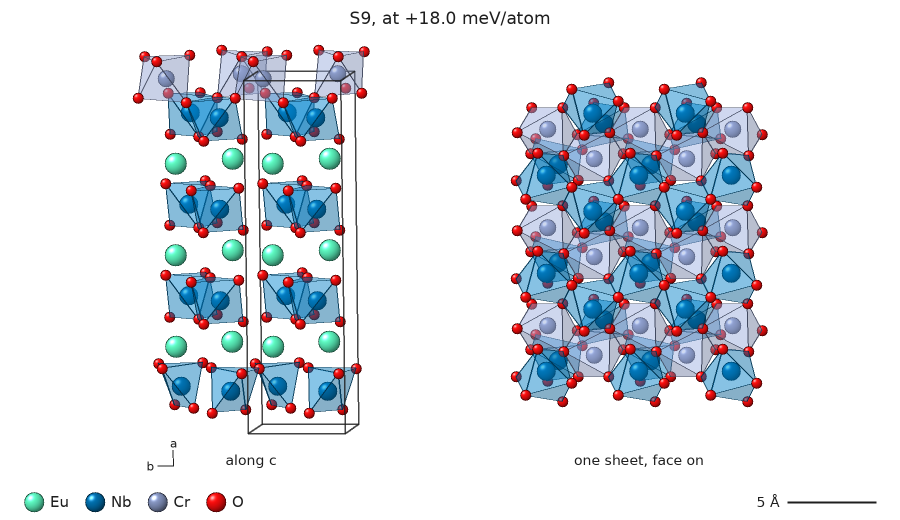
S9, at +18.0 meV/atom, seen along c (left) and as one sheet, face on (right), with its conventional cell outlined. Polyhedra are drawn round Nb and Cr, and the bonds of Eu are left out.

S10, with 48 atoms in the cell that was calculated:
P1; a 5.240, b 5.501, c 20.272, α 82.2, β 85.7, γ 90.0
Eu 0.923 0.559 0.779
Eu 0.109 0.692 0.521
Eu 0.436 0.050 0.779
Eu 0.610 0.174 0.521
Eu 0.361 0.927 0.041
Eu 0.848 0.417 0.041
Nb 0.719 0.682 0.393
Nb 0.519 0.567 0.650
Nb 0.022 0.169 0.650
Nb 0.219 0.312 0.393
Nb 0.960 0.897 0.911
Nb 0.745 0.793 0.170
Nb 0.242 0.422 0.169
Nb 0.324 0.398 0.910
Cr 0.232 0.907 0.281
Cr 0.731 0.198 0.281
O 0.544 0.907 0.333
O 0.624 0.754 0.713
O 0.291 0.055 0.456
O 0.800 0.458 0.591
O 0.126 0.922 0.713
O 0.044 0.147 0.333
O 0.300 0.338 0.591
O 0.924 0.405 0.453
O 0.424 0.529 0.453
O 0.916 0.984 0.587
O 0.557 0.395 0.345
O 0.741 0.280 0.709
O 0.415 0.816 0.587
O 0.791 0.876 0.456
O 0.240 0.399 0.710
O 0.057 0.647 0.345
O 0.577 0.360 0.842
O 0.920 0.959 0.230
O 0.171 0.647 0.970
O 0.539 0.576 0.110
O 0.419 0.198 0.230
O 0.113 0.208 0.851
O 0.906 0.458 0.218
O 0.205 0.708 0.851
O 0.541 0.290 0.977
O 0.171 0.228 0.106
O 0.707 0.790 0.978
O 0.040 0.699 0.110
O 0.674 0.051 0.107
O 0.080 0.148 0.970
O 0.407 0.711 0.218
O 0.745 0.860 0.843
Eu has 8 O at 2.31–2.51 Å; Nb has 6 O at 1.83–2.24 Å; Cr has 6 O at 1.96–2.01 Å.
Volume 12.03 Å³/atom. Energy +18.2 meV/atom.
By those neighbours, the Eu polyhedra share edges with one another and form sheets; the Nb polyhedra share edges with one another and form chains; the Cr polyhedra share edges with one another and form chains. All the bonds between cations and anions together form a three-dimensional network.

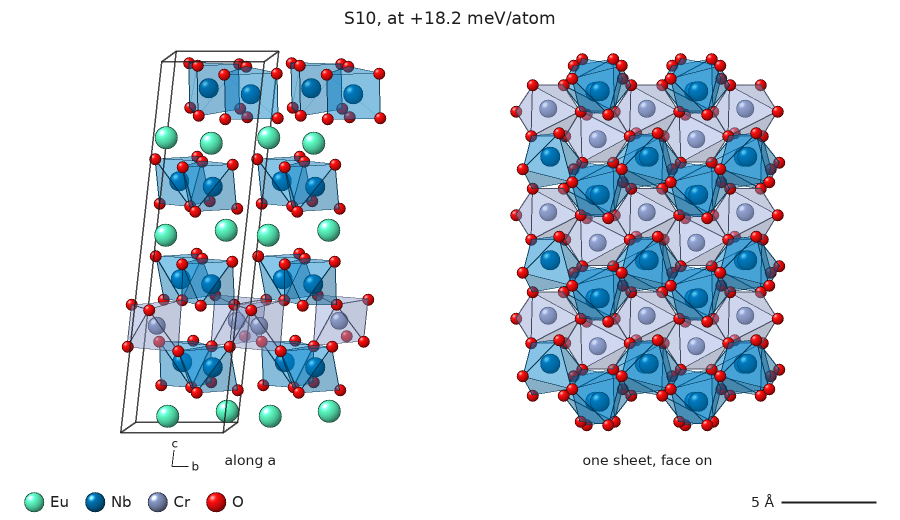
S10, at +18.2 meV/atom, seen along a (left) and as one sheet, face on (right), with its conventional cell outlined. Polyhedra are drawn round Nb and Cr, and the bonds of Eu are left out.

S11, with 48 atoms in the cell that was calculated:
P2/c; a 9.973, b 11.089, c 5.245, α 90.0, β 94.7, γ 90.0
Eu 2f 0.500 0.377 0.250
Eu 2e 0.000 0.865 0.250
Eu 2f 0.500 0.861 0.250
Nb 4g 0.231 0.408 0.790
Nb 4g 0.252 0.902 0.752
Cr 2e 0.000 0.330 0.250
O 4g 0.867 0.440 0.400
O 4g 0.111 0.689 0.087
O 4g 0.356 0.469 0.531
O 4g 0.638 0.705 0.098
O 4g 0.866 0.969 0.503
O 4g 0.118 0.203 0.116
O 4g 0.368 0.971 0.506
O 4g 0.628 0.208 0.104
Eu has 8 O at 2.28–2.56 Å; Nb has 6 O at 1.83–2.23 Å; Cr has 6 O at 2.00–2.02 Å.
Volume 12.04 Å³/atom. Energy +18.4 meV/atom.
By those neighbours, the Eu polyhedra share edges with one another and form chains and sheets; the Nb polyhedra share edges with one another and form chains; no two Cr share an anion. All the bonds between cations and anions together form a three-dimensional network.

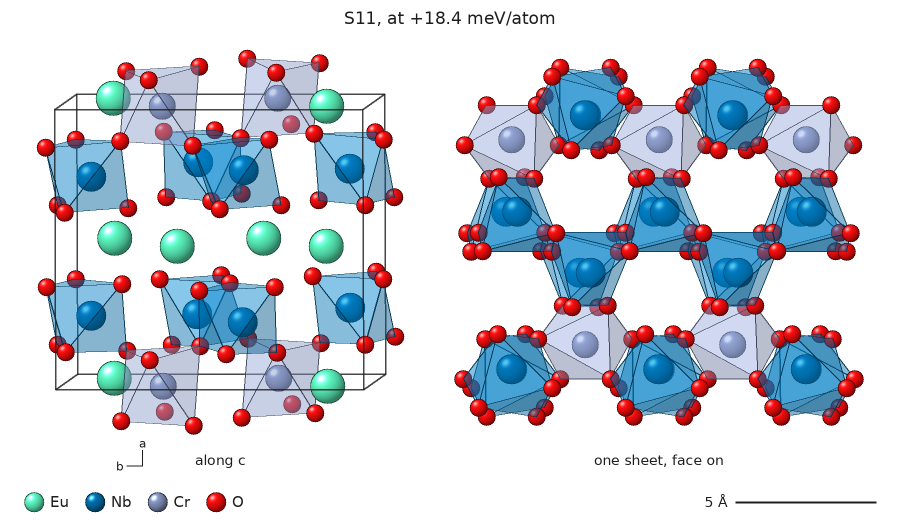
S11, at +18.4 meV/atom, seen along c (left) and as one sheet, face on (right), with its conventional cell outlined. Polyhedra are drawn round Nb and Cr, and the bonds of Eu are left out.

S12, with 48 atoms in the cell that was calculated:
Pc; a 20.131, b 5.502, c 5.284, α 90.0, β 90.4, γ 90.0
Eu 2a 0.247 0.739 0.124
Eu 2a 0.503 0.741 0.231
Eu 2a 0.759 0.738 0.340
Nb 2a 0.376 0.198 0.176
Nb 2a 0.119 0.182 0.194
Nb 2a 0.886 0.177 0.420
Nb 2a 0.631 0.197 0.286
Cr 2a 0.008 0.643 0.171
O 2a 0.435 0.061 0.438
O 2a 0.317 0.060 0.912
O 2a 0.315 0.581 0.804
O 2a 0.439 0.587 0.557
O 2a 0.178 0.060 0.915
O 2a 0.937 0.114 0.733
O 2a 0.071 0.131 0.513
O 2a 0.179 0.584 0.785
O 2a 0.057 0.370 0.003
O 2a 0.956 0.394 0.350
O 2a 0.828 0.063 0.133
O 2a 0.823 0.592 0.007
O 2a 0.690 0.060 0.548
O 2a 0.572 0.060 0.023
O 2a 0.569 0.585 0.907
O 2a 0.693 0.585 0.664
Eu has 8 O at 2.32–2.53 Å; Nb has 6 O at 1.84–2.24 Å; Cr has 6 O at 1.96–2.01 Å.
Volume 12.19 Å³/atom. Energy +18.6 meV/atom.
By those neighbours, the Eu polyhedra share edges with one another and form sheets; the Nb polyhedra share edges with one another and form chains; the Cr polyhedra share edges with one another and form chains. All the bonds between cations and anions together form a three-dimensional network.

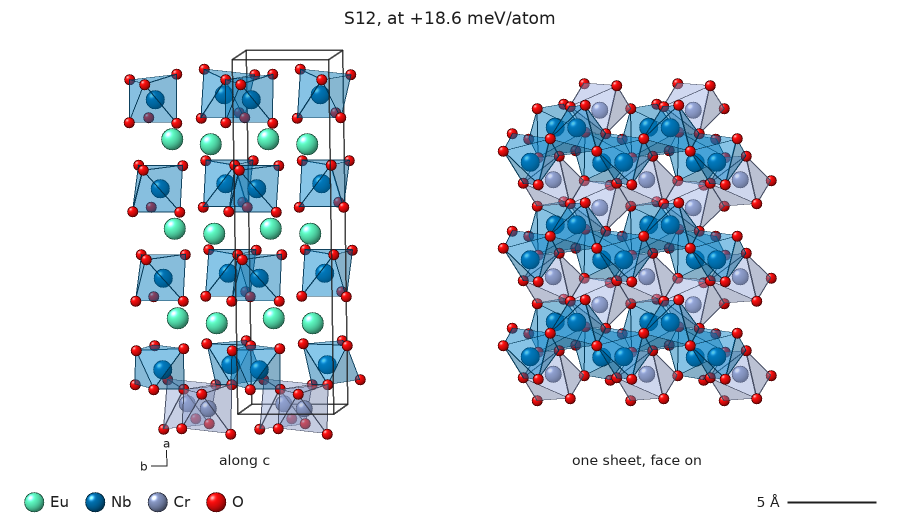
S12, at +18.6 meV/atom, seen along c (left) and as one sheet, face on (right), with its conventional cell outlined. Polyhedra are drawn round Nb and Cr, and the bonds of Eu are left out.

S13, with 48 atoms in the cell that was calculated:
Pc; a 20.131, b 5.503, c 5.226, α 90.0, β 94.5, γ 90.0
Eu 2a 0.243 0.759 0.738
Eu 2a 0.501 0.750 0.714
Eu 2a 0.761 0.751 0.693
Nb 2a 0.371 0.300 0.725
Nb 2a 0.114 0.315 0.772
Nb 2a 0.891 0.313 0.662
Nb 2a 0.631 0.201 0.704
Cr 2a 0.003 0.854 0.718
O 2a 0.430 0.443 0.478
O 2a 0.312 0.440 0.968
O 2a 0.308 0.916 0.082
O 2a 0.434 0.917 0.368
O 2a 0.174 0.438 0.512
O 2a 0.066 0.374 0.081
O 2a 0.054 0.880 0.061
O 2a 0.178 0.911 0.381
O 2a 0.940 0.374 0.356
O 2a 0.832 0.441 0.924
O 2a 0.828 0.913 0.053
O 2a 0.951 0.881 0.376
O 2a 0.694 0.417 0.848
O 2a 0.568 0.583 0.061
O 2a 0.572 0.942 0.449
O 2a 0.690 0.058 0.457
Eu has 8 O at 2.32–2.49 Å; Nb has 6 O at 1.84–2.24 Å; Cr has 6 O at 1.96–2.00 Å.
Volume 12.03 Å³/atom. Energy +19.1 meV/atom.
By those neighbours, the Eu polyhedra share edges with one another and form sheets; the Nb polyhedra share edges with one another and form chains; the Cr polyhedra share edges with one another and form chains. All the bonds between cations and anions together form a three-dimensional network.

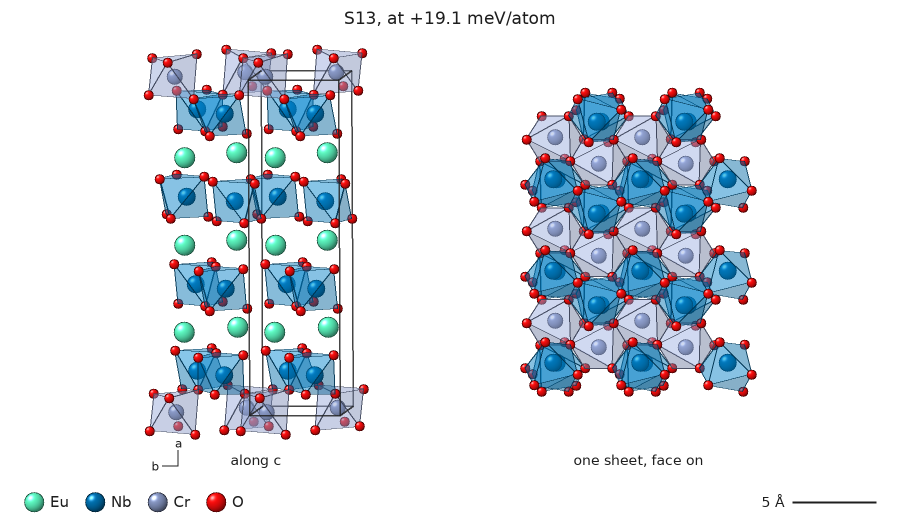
S13, at +19.1 meV/atom, seen along c (left) and as one sheet, face on (right), with its conventional cell outlined. Polyhedra are drawn round Nb and Cr, and the bonds of Eu are left out.

S14, with 48 atoms in the cell that was calculated:
Pc; a 20.056, b 5.532, c 5.229, α 90.0, β 91.6, γ 90.0
Eu 2a 0.007 0.753 0.330
Eu 2a 0.492 0.249 0.775
Eu 2a 0.749 0.750 0.197
Nb 2a 0.135 0.791 0.792
Nb 2a 0.364 0.687 0.688
Nb 2a 0.621 0.799 0.735
Nb 2a 0.878 0.700 0.764
Cr 2a 0.252 0.849 0.194
O 2a 0.191 0.630 0.014
O 2a 0.303 0.883 0.872
O 2a 0.071 0.581 0.673
O 2a 0.427 0.910 0.606
O 2a 0.316 0.375 0.861
O 2a 0.195 0.097 0.005
O 2a 0.423 0.438 0.472
O 2a 0.077 0.055 0.545
O 2a 0.684 0.585 0.865
O 2a 0.815 0.915 0.879
O 2a 0.558 0.584 0.606
O 2a 0.941 0.915 0.648
O 2a 0.819 0.439 0.994
O 2a 0.680 0.061 0.979
O 2a 0.937 0.439 0.533
O 2a 0.562 0.061 0.492
Eu has 8 O at 2.31–2.48 Å; Nb has 5 or 6 O at 1.83–2.25 Å (uncounted ones from 2.35); Cr has 6 O at 1.95–2.04 Å.
Volume 12.08 Å³/atom. Energy +19.5 meV/atom.
By those neighbours, the Eu polyhedra share edges with one another and form sheets; the Nb polyhedra share corners and edges with one another and form chains; the Cr polyhedra share edges with one another and form chains. All the bonds between cations and anions together form a three-dimensional network.

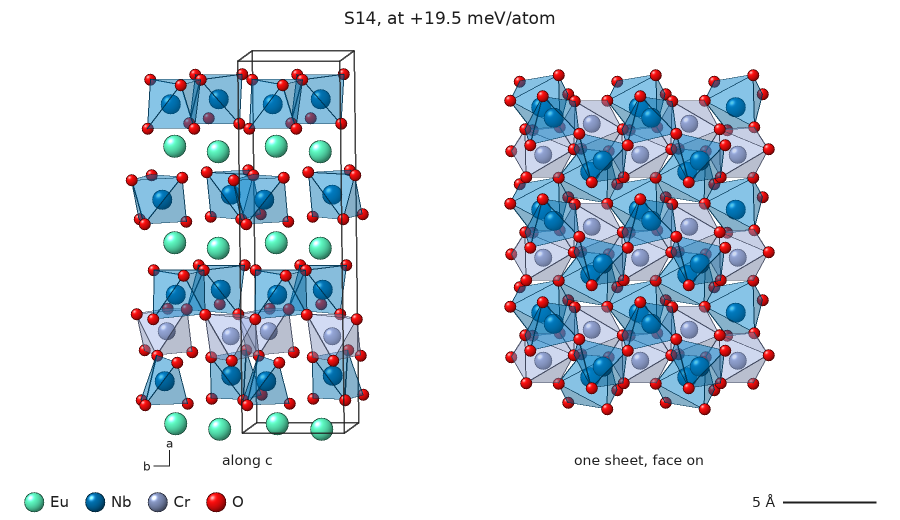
S14, at +19.5 meV/atom, seen along c (left) and as one sheet, face on (right), with its conventional cell outlined. Polyhedra are drawn round Nb and Cr, and the bonds of Eu are left out.

S15, with 48 atoms in the cell that was calculated:
P2/c; a 20.236, b 5.501, c 5.333, α 90.0, β 92.1, γ 90.0
Eu 2e 0.000 0.260 0.750
Eu 4g 0.747 0.737 0.111
Nb 4g 0.873 0.196 0.180
Nb 4g 0.379 0.174 0.486
Cr 2f 0.500 0.360 0.750
O 4g 0.185 0.060 0.588
O 4g 0.068 0.940 0.551
O 4g 0.065 0.586 0.932
O 4g 0.188 0.415 0.206
O 4g 0.679 0.064 0.308
O 4g 0.571 0.879 0.192
O 4g 0.450 0.617 0.918
O 4g 0.683 0.407 0.938
Eu has 8 O at 2.33–2.52 Å; Nb has 6 O at 1.85–2.24 Å; Cr has 6 O at 1.97–2.01 Å.
Volume 12.36 Å³/atom. Energy +20.0 meV/atom.
By those neighbours, the Eu polyhedra share edges with one another and form sheets; the Nb polyhedra share edges with one another and form chains; the Cr polyhedra share edges with one another and form chains. All the bonds between cations and anions together form a three-dimensional network.

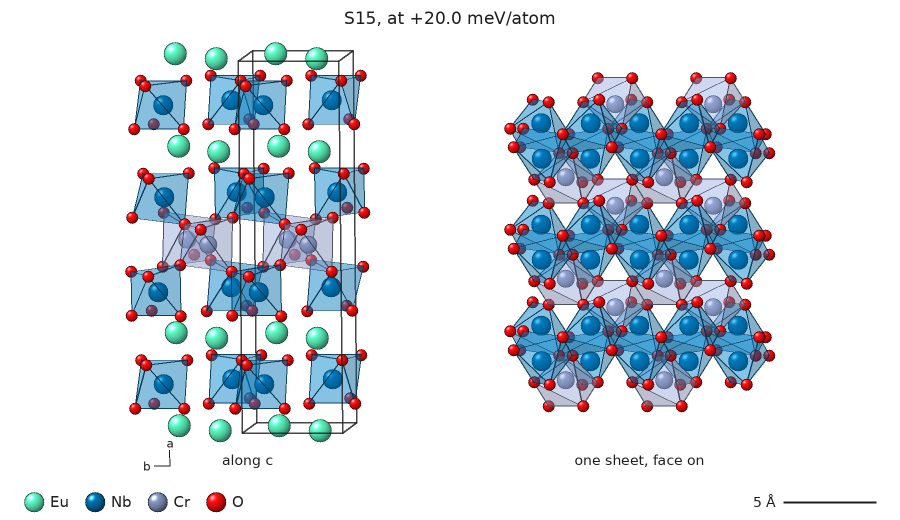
S15, at +20.0 meV/atom, seen along c (left) and as one sheet, face on (right), with its conventional cell outlined. Polyhedra are drawn round Nb and Cr, and the bonds of Eu are left out.

S16, with 48 atoms in the cell that was calculated:
P1; a 5.250, b 5.547, c 20.171, α 84.7, β 87.1, γ 89.9
Eu 0.840 0.672 0.136
Eu 0.993 0.760 0.880
Eu 0.340 0.153 0.135
Eu 0.491 0.238 0.879
Eu 0.686 0.586 0.392
Eu 0.187 0.066 0.392
Nb 0.088 0.330 0.745
Nb 0.416 0.651 0.007
Nb 0.916 0.259 0.007
Nb 0.576 0.716 0.759
Nb 0.263 0.565 0.264
Nb 0.088 0.465 0.519
Nb 0.590 0.100 0.520
Nb 0.763 0.173 0.264
Cr 0.583 0.607 0.627
Cr 0.089 0.893 0.632
O 0.877 0.638 0.689
O 0.690 0.536 0.948
O 0.675 0.939 0.813
O 0.191 0.414 0.948
O 0.026 0.021 0.070
O 0.412 0.855 0.682
O 0.141 0.496 0.066
O 0.172 0.105 0.815
O 0.296 0.580 0.812
O 0.805 0.063 0.945
O 0.963 0.131 0.689
O 0.641 0.375 0.066
O 0.307 0.889 0.944
O 0.797 0.463 0.807
O 0.526 0.847 0.070
O 0.414 0.402 0.702
O 0.154 0.803 0.201
O 0.259 0.638 0.581
O 0.988 0.410 0.323
O 0.379 0.365 0.460
O 0.774 0.885 0.579
O 0.654 0.977 0.201
O 0.879 0.242 0.459
O 0.488 0.288 0.323
O 0.874 0.935 0.326
O 0.512 0.895 0.457
O 0.038 0.328 0.205
O 0.258 0.136 0.567
O 0.012 0.712 0.456
O 0.373 0.761 0.326
O 0.754 0.395 0.567
O 0.538 0.450 0.204
Eu has 8 O at 2.31–2.55 Å; Nb has 5 or 6 O at 1.80–2.27 Å (uncounted ones from 2.34); Cr has 6 O at 1.92–2.05 Å; Nb–Cr contacts of 2.77 Å.
Volume 12.17 Å³/atom. Energy +20.2 meV/atom.
By those neighbours, the Eu polyhedra share edges with one another and form sheets; the Nb polyhedra share edges with one another and form isolated groups and chains; the Cr polyhedra share edges with one another and form chains. All the bonds between cations and anions together form a three-dimensional network.

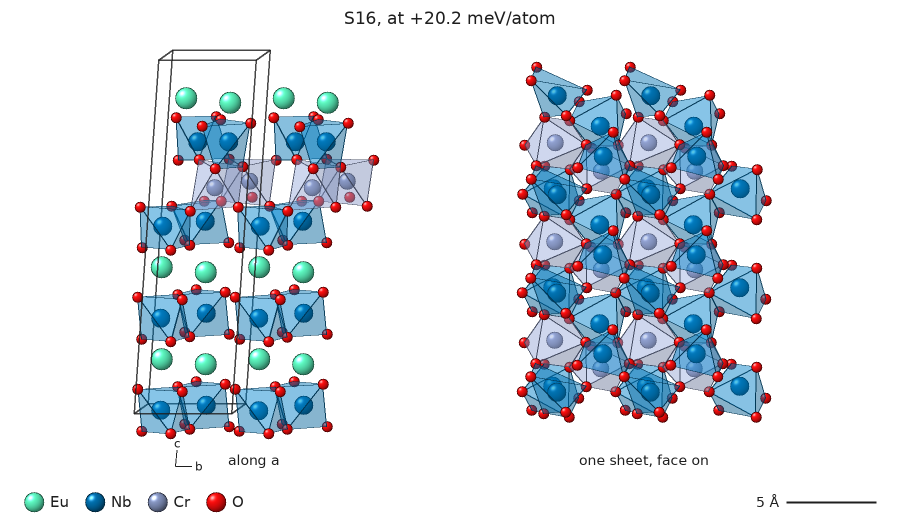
S16, at +20.2 meV/atom, seen along a (left) and as one sheet, face on (right), with its conventional cell outlined. Polyhedra are drawn round Nb and Cr, and the bonds of Eu are left out.

S17, with 48 atoms in the cell that was calculated:
Pc; a 20.251, b 5.481, c 5.309, α 90.0, β 97.3, γ 90.0
Eu 2a 0.499 0.259 0.248
Eu 2a 0.755 0.733 0.979
Eu 2a 0.243 0.740 0.517
Nb 2a 0.627 0.195 0.866
Nb 2a 0.371 0.197 0.633
Nb 2a 0.116 0.181 0.379
Nb 2a 0.882 0.170 0.090
Cr 2a 0.004 0.355 0.845
O 2a 0.312 0.060 0.343
O 2a 0.430 0.940 0.423
O 2a 0.686 0.062 0.158
O 2a 0.568 0.940 0.074
O 2a 0.434 0.585 0.043
O 2a 0.309 0.416 0.725
O 2a 0.565 0.585 0.455
O 2a 0.690 0.414 0.776
O 2a 0.820 0.037 0.812
O 2a 0.935 0.093 0.778
O 2a 0.176 0.063 0.687
O 2a 0.069 0.867 0.534
O 2a 0.952 0.595 0.624
O 2a 0.823 0.408 0.181
O 2a 0.053 0.632 0.031
O 2a 0.178 0.412 0.322
Eu has 8 O at 2.32–2.54 Å; Nb has 6 O at 1.84–2.24 Å; Cr has 6 O at 1.94–2.04 Å.
Volume 12.18 Å³/atom. Energy +20.7 meV/atom.
By those neighbours, the Eu polyhedra share edges with one another and form sheets; the Nb polyhedra share edges with one another and form chains; the Cr polyhedra share edges with one another and form chains. All the bonds between cations and anions together form a three-dimensional network.

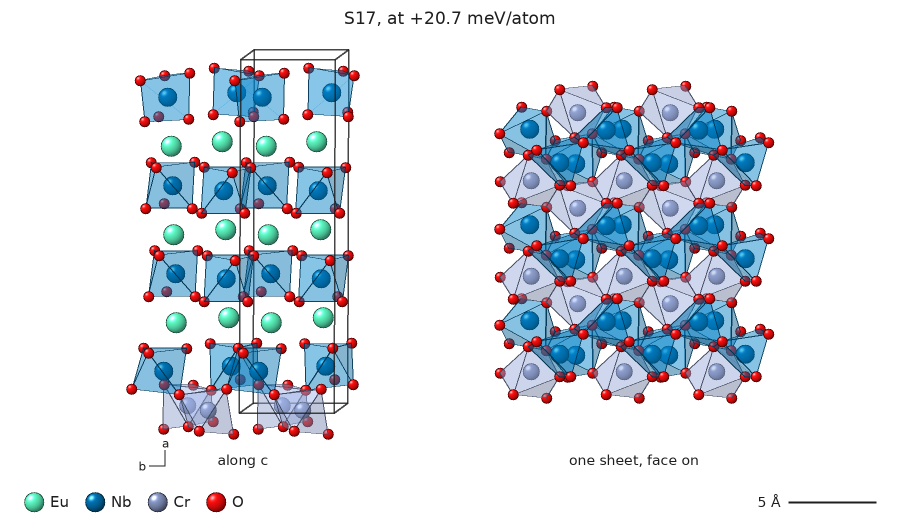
S17, at +20.7 meV/atom, seen along c (left) and as one sheet, face on (right), with its conventional cell outlined. Polyhedra are drawn round Nb and Cr, and the bonds of Eu are left out.

S18, with 48 atoms in the cell that was calculated:
P1; a 5.258, b 5.552, c 20.196, α 94.6, β 96.6, γ 90.1
Eu 0.302 0.477 0.435
Eu 0.017 0.072 0.692
Eu 0.801 0.996 0.436
Eu 0.519 0.551 0.692
Eu 0.583 0.912 0.179
Eu 0.086 0.414 0.178
Nb 0.910 0.578 0.564
Nb 0.410 0.970 0.564
Nb 0.695 0.500 0.307
Nb 0.195 0.897 0.307
Nb 0.089 0.926 0.049
Nb 0.592 0.314 0.053
Nb 0.148 0.668 0.819
Nb 0.646 0.031 0.820
Cr 0.682 0.520 0.929
Cr 0.172 0.243 0.931
O 0.406 0.622 0.247
O 0.484 0.777 0.366
O 0.200 0.730 0.623
O 0.120 0.817 0.504
O 0.098 0.130 0.370
O 0.789 0.268 0.243
O 0.503 0.168 0.501
O 0.815 0.379 0.626
O 0.984 0.654 0.366
O 0.906 0.743 0.247
O 0.620 0.696 0.504
O 0.700 0.852 0.623
O 0.003 0.343 0.501
O 0.315 0.205 0.626
O 0.598 0.303 0.369
O 0.288 0.095 0.244
O 0.842 0.770 0.760
O 0.989 0.994 0.868
O 0.353 0.199 0.113
O 0.341 0.034 0.994
O 0.477 0.242 0.880
O 0.207 0.423 0.756
O 0.867 0.279 0.990
O 0.225 0.722 0.111
O 0.493 0.731 0.867
O 0.341 0.893 0.760
O 0.866 0.760 0.989
O 0.844 0.089 0.106
O 0.401 0.492 0.987
O 0.719 0.559 0.114
O 0.985 0.488 0.880
O 0.707 0.238 0.757
Eu has 8 O at 2.30–2.53 Å; Nb has 5 or 6 O at 1.78–2.27 Å, not counting any longer bonds; Cr has 6 O at 1.91–2.10 Å.
Volume 12.16 Å³/atom. Energy +21.0 meV/atom.
By those neighbours, the Eu polyhedra share edges with one another and form sheets; the Nb polyhedra share corners and edges with one another and form chains; the Cr polyhedra share edges with one another and form chains. All the bonds between cations and anions together form a three-dimensional network.

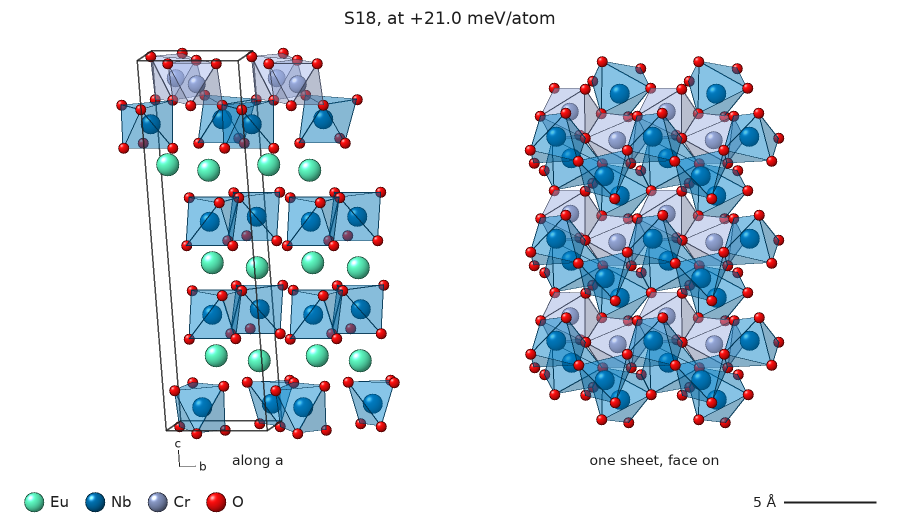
S18, at +21.0 meV/atom, seen along a (left) and as one sheet, face on (right), with its conventional cell outlined. Polyhedra are drawn round Nb and Cr, and the bonds of Eu are left out.

S19, with 48 atoms in the cell that was calculated:
P1; a 5.310, b 5.459, c 20.240, α 91.6, β 95.0, γ 90.0
Eu 0.716 0.306 0.247
Eu 0.223 0.821 0.247
Eu 0.802 0.229 0.503
Eu 0.311 0.740 0.503
Eu 0.789 0.254 0.759
Eu 0.289 0.772 0.759
Nb 0.811 0.770 0.374
Nb 0.213 0.274 0.375
Nb 0.598 0.729 0.119
Nb 0.097 0.373 0.119
Nb 0.754 0.708 0.886
Nb 0.254 0.345 0.886
Nb 0.799 0.698 0.632
Nb 0.298 0.301 0.632
Cr 0.810 0.182 0.997
Cr 0.310 0.895 0.997
O 0.456 0.407 0.436
O 0.053 0.520 0.315
O 0.414 0.146 0.312
O 0.608 0.908 0.434
O 0.570 0.644 0.311
O 0.090 0.020 0.433
O 0.971 0.521 0.433
O 0.933 0.018 0.314
O 0.402 0.494 0.177
O 0.270 0.659 0.068
O 0.770 0.432 0.068
O 0.031 0.148 0.182
O 0.646 0.938 0.049
O 0.532 0.967 0.182
O 0.902 0.620 0.177
O 0.145 0.150 0.049
O 0.448 0.664 0.934
O 0.014 0.583 0.827
O 0.146 0.108 0.824
O 0.463 0.163 0.948
O 0.646 0.932 0.824
O 0.963 0.904 0.948
O 0.948 0.400 0.934
O 0.514 0.458 0.827
O 0.559 0.566 0.691
O 0.042 0.554 0.573
O 0.151 0.076 0.570
O 0.441 0.090 0.694
O 0.650 0.912 0.571
O 0.942 0.923 0.694
O 0.059 0.445 0.691
O 0.543 0.434 0.573
Eu has 8 O at 2.33–2.51 Å; Nb has 6 O at 1.84–2.29 Å; Cr has 6 O at 1.96–2.02 Å.
Volume 12.17 Å³/atom. Energy +21.0 meV/atom.
By those neighbours, the Eu polyhedra share edges with one another and form sheets; the Nb polyhedra share edges with one another and form chains; the Cr polyhedra share edges with one another and form chains. All the bonds between cations and anions together form a three-dimensional network.

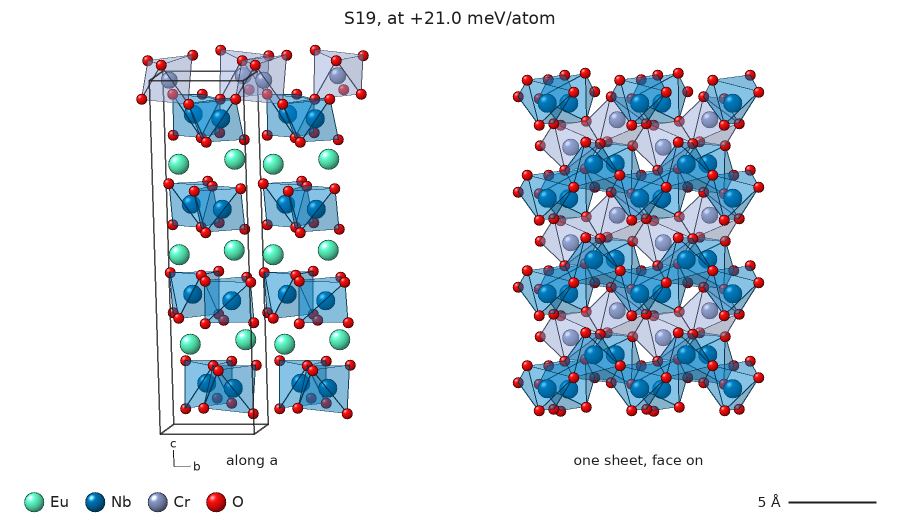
S19, at +21.0 meV/atom, seen along a (left) and as one sheet, face on (right), with its conventional cell outlined. Polyhedra are drawn round Nb and Cr, and the bonds of Eu are left out.

S20, with 48 atoms in the cell that was calculated:
P1; a 5.271, b 5.466, c 20.223, α 96.0, β 95.9, γ 90.0
Eu 0.002 0.707 0.212
Eu 0.105 0.804 0.473
Eu 0.509 0.221 0.212
Eu 0.605 0.327 0.473
Eu 0.406 0.999 0.954
Eu 0.899 0.508 0.954
Nb 0.729 0.932 0.602
Nb 0.473 0.833 0.342
Nb 0.974 0.197 0.343
Nb 0.229 0.299 0.602
Nb 0.002 0.109 0.083
Nb 0.777 0.018 0.825
Nb 0.276 0.388 0.826
Nb 0.404 0.609 0.083
Cr 0.254 0.805 0.714
Cr 0.753 0.513 0.714
O 0.560 0.760 0.662
O 0.374 0.581 0.275
O 0.294 0.503 0.539
O 0.779 0.994 0.403
O 0.875 0.398 0.275
O 0.060 0.518 0.662
O 0.279 0.082 0.403
O 0.927 0.155 0.542
O 0.427 0.030 0.542
O 0.921 0.450 0.410
O 0.571 0.261 0.650
O 0.735 0.948 0.283
O 0.420 0.631 0.409
O 0.794 0.679 0.539
O 0.235 0.036 0.283
O 0.071 0.007 0.650
O 0.805 0.011 0.146
O 0.948 0.799 0.765
O 0.755 0.206 0.020
O 0.079 0.164 0.885
O 0.447 0.559 0.765
O 0.122 0.832 0.023
O 0.578 0.288 0.885
O 0.239 0.333 0.023
O 0.604 0.706 0.020
O 0.214 0.639 0.889
O 0.655 0.511 0.145
O 0.935 0.311 0.777
O 0.715 0.816 0.889
O 0.287 0.886 0.143
O 0.436 0.057 0.777
O 0.170 0.386 0.142
Eu has 8 O at 2.33–2.49 Å; Nb has 6 O at 1.83–2.27 Å; Cr has 6 O at 1.96–2.01 Å.
Volume 12.01 Å³/atom. Energy +21.3 meV/atom.
By those neighbours, the Eu polyhedra share edges with one another and form sheets; the Nb polyhedra share edges with one another and form chains; the Cr polyhedra share edges with one another and form chains. All the bonds between cations and anions together form a three-dimensional network.

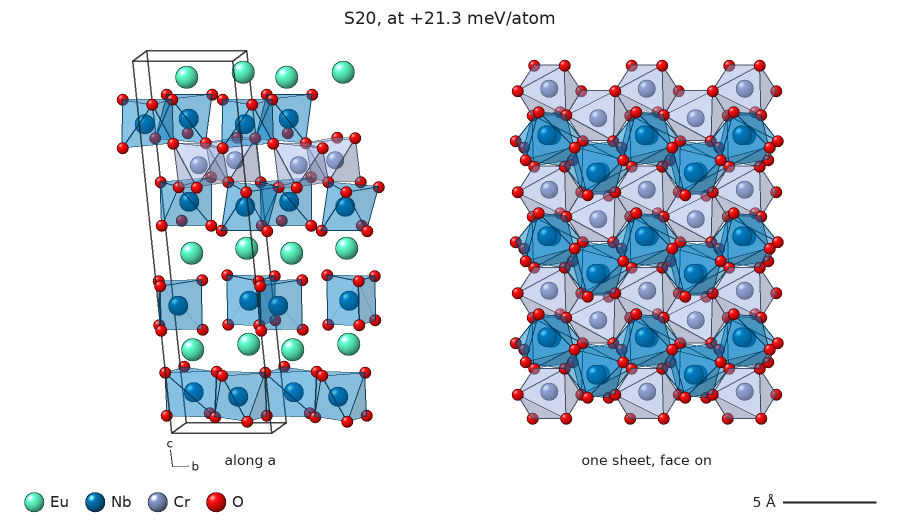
S20, at +21.3 meV/atom, seen along a (left) and as one sheet, face on (right), with its conventional cell outlined. Polyhedra are drawn round Nb and Cr, and the bonds of Eu are left out.

S21, with 48 atoms in the cell that was calculated:
P1; a 5.253, b 5.498, c 20.042, α 88.2, β 90.0, γ 90.0
Eu 0.768 0.249 0.243
Eu 0.269 0.767 0.243
Eu 0.659 0.226 0.500
Eu 0.166 0.734 0.500
Eu 0.659 0.312 0.757
Eu 0.166 0.812 0.757
Nb 0.717 0.692 0.372
Nb 0.216 0.295 0.371
Nb 0.841 0.707 0.115
Nb 0.341 0.338 0.115
Nb 0.714 0.839 0.885
Nb 0.213 0.257 0.886
Nb 0.712 0.770 0.629
Nb 0.114 0.272 0.629
Cr 0.825 0.186 0.003
Cr 0.326 0.884 0.003
O 0.455 0.547 0.431
O 0.979 0.560 0.312
O 0.092 0.085 0.309
O 0.337 0.071 0.434
O 0.593 0.917 0.309
O 0.838 0.902 0.435
O 0.954 0.427 0.431
O 0.478 0.440 0.312
O 0.564 0.578 0.174
O 0.164 0.653 0.067
O 0.152 0.147 0.054
O 0.432 0.105 0.178
O 0.653 0.911 0.054
O 0.932 0.926 0.178
O 0.064 0.453 0.174
O 0.664 0.402 0.067
O 0.499 0.671 0.941
O 0.827 0.636 0.821
O 0.956 0.110 0.828
O 0.508 0.139 0.946
O 0.971 0.517 0.689
O 0.008 0.944 0.946
O 0.998 0.414 0.942
O 0.456 0.000 0.828
O 0.487 0.643 0.692
O 0.854 0.525 0.569
O 0.971 0.025 0.569
O 0.336 0.143 0.692
O 0.487 0.899 0.567
O 0.853 0.017 0.689
O 0.326 0.475 0.822
O 0.337 0.399 0.566
Eu has 8 O at 2.32–2.50 Å; Nb has 5 or 6 O at 1.83–2.28 Å (uncounted ones from 2.33); Cr has 6 O at 1.96–2.04 Å.
Volume 12.05 Å³/atom. Energy +21.7 meV/atom.

S22, with 48 atoms in the cell that was calculated:
P1; a 5.249, b 5.466, c 20.101, α 88.4, β 86.9, γ 90.0
Eu 0.284 0.689 0.242
Eu 0.777 0.178 0.242
Eu 0.230 0.768 0.502
Eu 0.723 0.258 0.502
Eu 0.276 0.743 0.761
Eu 0.775 0.226 0.761
Nb 0.205 0.224 0.372
Nb 0.802 0.722 0.372
Nb 0.235 0.262 0.113
Nb 0.736 0.634 0.112
Nb 0.323 0.286 0.889
Nb 0.823 0.656 0.889
Nb 0.249 0.298 0.632
Nb 0.750 0.698 0.632
Cr 0.280 0.814 0.001
Cr 0.780 0.106 0.001
O 0.567 0.591 0.435
O 0.955 0.474 0.312
O 0.588 0.857 0.311
O 0.417 0.090 0.433
O 0.441 0.356 0.309
O 0.933 0.974 0.431
O 0.053 0.473 0.432
O 0.073 0.973 0.313
O 0.505 0.380 0.172
O 0.925 0.327 0.064
O 0.943 0.834 0.052
O 0.630 0.856 0.175
O 0.443 0.075 0.052
O 0.131 0.028 0.176
O 0.005 0.504 0.172
O 0.425 0.579 0.064
O 0.636 0.340 0.937
O 0.058 0.415 0.829
O 0.926 0.889 0.826
O 0.617 0.845 0.949
O 0.426 0.066 0.826
O 0.117 0.085 0.949
O 0.137 0.592 0.937
O 0.558 0.539 0.829
O 0.498 0.431 0.692
O 0.998 0.444 0.573
O 0.890 0.922 0.569
O 0.614 0.908 0.695
O 0.392 0.085 0.570
O 0.114 0.074 0.695
O 0.998 0.551 0.691
O 0.497 0.563 0.573
Eu has 8 O at 2.32–2.51 Å; Nb has 6 O at 1.83–2.26 Å; Cr has 6 O at 1.96–2.01 Å.
Volume 11.99 Å³/atom. Energy +21.9 meV/atom.

S23, with 48 atoms in the cell that was calculated:
P1; a 5.234, b 5.526, c 20.208, α 83.8, β 84.5, γ 89.7
Eu 0.105 0.289 0.219
Eu 0.897 0.198 0.478
Eu 0.592 0.781 0.220
Eu 0.396 0.679 0.478
Eu 0.619 0.007 0.960
Eu 0.117 0.499 0.955
Nb 0.278 0.073 0.606
Nb 0.497 0.186 0.349
Nb 0.995 0.790 0.349
Nb 0.778 0.704 0.606
Nb 0.053 0.784 0.094
Nb 0.237 0.987 0.830
Nb 0.736 0.616 0.829
Nb 0.618 0.352 0.087
Cr 0.757 0.199 0.718
Cr 0.256 0.490 0.718
O 0.448 0.245 0.666
O 0.400 0.427 0.285
O 0.711 0.504 0.543
O 0.212 0.027 0.408
O 0.899 0.598 0.286
O 0.948 0.485 0.666
O 0.711 0.905 0.408
O 0.078 0.851 0.546
O 0.577 0.974 0.546
O 0.096 0.549 0.412
O 0.436 0.743 0.654
O 0.283 0.950 0.290
O 0.596 0.380 0.412
O 0.211 0.323 0.543
O 0.783 0.072 0.290
O 0.936 0.996 0.654
O 0.966 0.978 0.162
O 0.065 0.205 0.769
O 0.268 0.822 0.015
O 0.935 0.841 0.889
O 0.565 0.444 0.769
O 0.470 0.135 0.157
O 0.436 0.716 0.888
O 0.800 0.666 0.033
O 0.402 0.321 0.021
O 0.801 0.367 0.894
O 0.328 0.606 0.138
O 0.077 0.693 0.781
O 0.304 0.187 0.892
O 0.865 0.160 0.041
O 0.578 0.946 0.781
O 0.835 0.516 0.151
Eu has 8 O at 2.24–2.67 Å; Nb has 5 or 6 O at 1.83–2.25 Å (uncounted ones from 2.30); Cr has 6 O at 1.96–2.01 Å.
Volume 12.05 Å³/atom. Energy +22.4 meV/atom.

S24, with 48 atoms in the cell that was calculated:
P-1; a 5.038, b 5.522, c 20.873, α 91.0, β 94.6, γ 90.1
Eu 2i 0.005 0.757 0.435
Eu 2i 0.979 0.774 0.693
Eu 2i 0.976 0.249 0.821
Nb 2i 0.507 0.300 0.436
Nb 2i 0.483 0.322 0.694
Nb 2i 0.458 0.699 0.824
Nb 2i 0.481 0.302 0.945
Cr 2i 0.981 0.835 0.940
O 2i 0.266 0.439 0.496
O 2i 0.720 0.446 0.632
O 2i 0.252 0.916 0.526
O 2i 0.734 0.921 0.603
O 2i 0.228 0.455 0.754
O 2i 0.747 0.430 0.375
O 2i 0.691 0.589 0.757
O 2i 0.228 0.924 0.785
O 2i 0.762 0.900 0.344
O 2i 0.723 0.105 0.732
O 2i 0.298 0.385 0.021
O 2i 0.796 0.409 0.108
O 2i 0.221 0.880 0.022
O 2i 0.780 0.917 0.089
O 2i 0.604 0.376 0.863
O 2i 0.736 0.881 0.864
Eu has 8 O at 2.24–2.68 Å; Nb has 5 or 6 O at 1.85–2.25 Å (uncounted ones from 2.35); Cr has 6 O at 1.95–2.08 Å.
Volume 12.06 Å³/atom. Energy +22.4 meV/atom.

The lowest state's formation energy from the elements is -3.087 eV per atom. It lies at +0.5 meV/atom against the lowest mixture of the competing phases that were tried. At 0 K in this potential, Eu3Nb4CrO16 is unstable against decomposition into EuNbO4 and NbCrO4. In this potential, at 100, 200, 300, 450, 600, 750 and 900 K Eu3Nb4CrO16 is within 5 meV/atom of EuNbO4 and NbCrO4, which is taken as too close to call.
